# The orderings of Er3Al4O4F13 on framework F1

The nominal charges in Er3Al4O4F13 are Er +3, Al +3, O -2 and F -1. This lists ways in which its elements can be arranged on one framework, each relaxed, atoms and cell together. These energies come from a learned interatomic potential, not from DFT, and are for static structures at zero pressure.

Framework F1 was taken from state S6. In its cell of 48 atoms, O and F share sites, which gives 18156204 arrangements. With the shared sites taken as alike it has space group P1, and 2 symmetry operations map the cell on itself. 2107 distinct ones were relaxed. A lattice cluster expansion proposed most of them, by importance sampling, but every energy is the potential's own. In 579 the atoms left the framework as they relaxed.

The mean cell, in Å and degrees: a 6.772, b 7.367, c 12.095, α 80.3, β 91.7, γ 92.8
Its other atoms, in fractional coordinates:
Er 0.072 0.523 0.101
Er 0.053 0.228 0.441
Er 0.897 0.383 0.738
Er 0.570 0.041 0.100
Er 0.564 0.740 0.437
Er 0.379 0.875 0.743
Al 0.502 0.367 0.286
Al 0.878 0.844 0.855
Al 0.102 0.722 0.523
Al 0.577 0.581 0.998
Al 0.002 0.860 0.287
Al 0.380 0.346 0.856
Al 0.599 0.206 0.536
Al 0.088 0.079 0.993
The shared sites:
1 0.823 0.592 0.908
2 0.735 0.511 0.117
3 0.037 0.835 0.985
4 0.133 0.336 0.971
5 0.006 0.065 0.304
6 0.854 0.224 0.605
7 0.208 0.368 0.753
8 0.152 0.389 0.257
9 0.379 0.613 0.077
10 0.591 0.449 0.538
11 0.941 0.627 0.627
12 0.764 0.312 0.379
13 0.014 0.727 0.204
14 0.078 0.817 0.781
15 0.137 0.479 0.498
16 0.926 0.099 0.858
17 0.893 0.739 0.415
18 0.321 0.090 0.910
19 0.243 0.015 0.116
20 0.537 0.339 0.988
21 0.633 0.831 0.972
22 0.505 0.564 0.313
23 0.354 0.721 0.599
24 0.692 0.867 0.757
25 0.655 0.888 0.254
26 0.880 0.103 0.072
27 0.085 0.954 0.541
28 0.444 0.126 0.643
29 0.252 0.803 0.392
30 0.508 0.227 0.211
31 0.596 0.341 0.783
32 0.643 0.998 0.499
33 0.414 0.600 0.864
34 0.378 0.229 0.423

Each line gives the elements on the shared sites in that order, the space group before relaxing if it isn't P1, the number of arrangements that symmetry makes the same as this one, the relaxed volume in Å³/atom, and the energy in meV per atom above the lowest state of Er3Al4O4F13 that the search found. These are the 100 lowest of the 2107, in no order.

O O F O F F F F F F F O F F F F F O F F O F F F F F F F O F F F O F, ×2, 11.64, +21.5
F F O O F F F F O F F F F F F F O O F O O F F F F F F F F F F F O F, ×2, 12.11, +22.2
F F O F F F F F O F F F F F F O F F O O O F F F F O F F F F F F O F, ×2, 12.29, +19.6, left the framework
O F O O F F F F F F F F F F F F O O F F O F F F F F F F F F F F O O, ×2, 12.05, +13.5
O F O F F F F F F F F F F F F O F F F O O F F F F O F F F F F F O O, ×2, 12.46, +24.6
O F O O F F F F O F F F F F F O F F F O F F F F F O F F F F F F O F, ×2, 12.40, +9.2
O F F O F F F F F F F F F F F O O F F O O F F F F F F F F F F F O O, ×2, 12.27, +20.3
O F F O F F F F F F F F F F F O O O F F O F F F F F F F F F F F O O, ×1, 12.02, +16.3
O O F O F F F F F F F F F F F O F O O F O F F F F F F F F F F F O F, ×1, 12.20, +20.9
F F O O F F F F O F F O F F F O F F F O O F F F F O F F F F F F F F, ×2, 11.81, +14.7, left the framework
O O O O F F F F F F F F F F F F F O O O F F F F F F F F F F F F O F, ×2, 12.34, +25.6
O F O O F F F F F F F F F F F F O O F O F F F F F F F F F F F F O O, ×2, 12.16, +23.2
F O F O F F F F F F F O F F F F F O O O O F F F F F F F O F F F F F, ×2, 11.85, +20.0
F F F O F F F F O F F F F F F O F F F O O F F F F O F F F F F F O O, ×2, 12.19, +22.9
O F F O F F F F O F F F F F F F F O F O O F F F F O F F F F F F O F, ×2, 12.23, +25.2
F F O F F F F F O F F F F F F O O O F O F F F F F F F F F F F F O O, ×2, 12.21, +23.0
O F O O F F F F F F F F F F F F O F F O O F F F F F F F F F F F O O, ×2, 12.09, +25.1
O O F O F F F F F F F O F F F F F O O F F F F F F F F F O F F F O F, ×2, 11.76, +20.0
F F O O F F F F O F F F F F F O F O F O O F F F F O F F F F F F F F, ×2, 12.36, +17.5
O F F O F F F F F F F O F F F F F O O O O F F F F F F F O F F F F F, ×2, 11.69, +20.8
F F O O F F F F F F F F F F F O F F F O O F F F F O F F F F F F O O, ×2, 12.36, +19.3
F F O O F F F F O F F F F F F O F O F O O F F F F F F F F F F F O F, ×2, 12.55, +22.0
F F O O F F F F O F F F F F F O O F F O O F F F F F F F F F F F F O, ×2, 12.06, +22.9
O F F O F F F F O F F F F F F O F O F F O F F F F O F F F F F F O F, ×1, 12.24, +19.6
F F O O F F F F O F F F F F F O F F F O F F F F F O F F F F F F O O, ×2, 12.20, +23.1
O F O O F F F F O F F F F F F F F O F O F F F F F O F F F F F F O F, ×2, 12.30, +19.3
F O F O F F F F F F F O F F F O F O O F O F F F F F F F O F F F F F, ×2, 11.75, +14.5
F F O O F F F F F F F F F F F O O F F O F F F F F O F F F F F F O O, ×2, 12.18, +23.0
O O O F F F F F F F F O F F F F F O O F O F F F F F F F O F F F F F, ×2, 11.88, +16.7
F F O F F F F F F F F F F F F O O O F O O F F F F F F F F F F F O O, ×2, 12.11, +20.7
F F O F F F F F O F F F F F F O F O F O O F F F F O F F F F F F F O, ×2, 12.18, +21.7
F F F O F F F F F F F F F F F O F O F O O F F F F O F F F F F F O O, ×2, 12.28, +20.2
O F O O F F F F F F F F F F F F O F F O O F F F F O F F F F F F O F, ×2, 12.08, +26.0
O F O O F F F F F F F F F F F F F O F O O F F F F O F F F F F F F O, ×2, 12.03, +23.0
F F O O F F F F O F F F F F F F O F F F O F F F F O F F F F F F O O, ×2, 12.19, +26.0
O F O O F F F F F F F F F F F O O F F F O F F F F F F F F F F F O O, ×2, 12.31, +19.0
O F F O F F O F F F F F F F F F O O F O O F F F F F F F F F F F F O, ×2, 11.86, +25.7
O O F O F F F F F F F F F F F O F F O F O F F F F F F F O F F F O F, ×2, 11.82, +24.3
O F F O F F F F O F F F F F F O F O F O F F F F F O F F F F F F O F, ×2, 12.30, +23.7
F F O O F F F F O F F F F F F O F F F F O F F F F O F F F F F F O O, ×2, 12.20, +25.6
O F F F F F F F F F F F F F F O F O F O O F F F F O F F F F F F O O, ×2, 12.35, +24.5
O O F O F F F F F F F O F F F F F O O F O F F F F O F F F F F F F F, ×2, 11.77, +16.7
O F O F F F F F O F F F F F F O F F F O F F F F F O F F F F F F O O, ×2, 12.16, +22.4
F F O O F F F F O F F F F F F F O O F O O F F F F F F F F F F F F O, ×2, 12.07, +22.8
F F O O F F F F O F F F F F F O O O F F O F F F F F F F F F F F O F, ×2, 12.14, +21.6
O O O F F F F F F F F O F F F F F O O O F F F F F F F F O F F F F F, ×1, 11.96, +13.3
O F F O F F F F O F F F F F F O F F F O O F F F F O F F F F F F O F, ×2, 12.33, +17.2
O F F O F F F F F F F F F F F O F O F O O F F F F F F F F F F F O O, ×2, 12.02, +24.6
O F O F F F F F O F F F F F F O F F F O O F F F F O F F F F F F O F, ×2, 12.38, +18.8
F O O O F F F F O F F F F F F O F F F O O F F F F O F F F F F F F F, ×2, 12.40, +22.6
O O F O F F F F F F F O F F F F F F O O O F F F F F F F O F F F F F, ×2, 11.78, +22.0
O O F O F F F F F F F F F F F O F O O O O F F F F F F F F F F F F F, ×2, 12.16, +23.2
O O F O F F F F F F F O F F F F O O O F O F F F F F F F F F F F F F, ×2, 11.59, +23.2
F F O O F F F F F F F F F F F F O O F O O F F F F F F F F F F F O O, ×2, 12.17, +22.2
O O F O F F F F F F F F F F F F F O O O O F F F F F F F O F F F F F, ×2, 11.80, +17.9
F F O O F F F F O F F F F F F F F O F O O F F F F O F F F F F F F O, ×2, 12.14, +23.4
O F O O F F F F O F F F F F F O F F F O O F F F F O F F F F F F F F, ×2, 12.38, +15.2
O F O F F F F F O F F F F F F O F O F O F F F F F O F F F F F F O F, ×1, 12.61, +15.3
F F O F F F F F O F F F F F F O O F F O F F F F F O F F F F F F O O, ×1, 12.37, +18.8
O O F F F F F F F F F O F F F F F O O F O F F F F F F F O F F F O F, ×2, 11.79, +19.0
O O F O F F F F F F F O F F F F F O F O O F F F F F F F O F F F F F, ×2, 11.70, +22.6
O O F O F F F F F F F O F F F O F O O F O F F F F F F F F F F F F F, ×2, 11.78, +14.9
F F O O F F F F O F F F F F F O F F F O O F F F F O F F F F F F O F, ×1, 12.37, +8.7
O F O O F F F F F F F F F F F F O O F O O F F F F F F F F F F F F O, ×1, 12.04, +19.0
O F O F F F F F F F F F F F F O F O O O F F F F F F F F F F F F O O, ×2, 12.37, +22.2
F F F O F F F F O F F F F F F O F O F O O F F F F O F F F F F F F O, ×2, 12.18, +22.7
F F O F F F F F O F F F F F F O O O F O O F F F F F F F F F F F F O, ×2, 12.06, +22.4
O O F O F F F F F F F O F F F F F O O F O F F F F F F F O F F F F F, ×1, 11.71, +3.5
F F O O F F F F O F O F F F F O F F F O F F F F F O F F F F F F O F, ×2, 12.47, +23.0, left the framework
O F F O F F F F O F F F F F F O O O F F O F F F F F F F F F F F O F, ×2, 12.03, +25.9
F F O O F F F F O F F F F F F O O F F O F F F F F F F F F F F F O O, ×2, 12.21, +22.1
O F O F F F F F F F F F F F F F O O F O O F F F F F F F F F F F O O, ×2, 12.19, +23.9
O F O F F F F F O F F F F F F F F O O O O F F F F F F F O F F F F F, ×2, 11.89, +24.5
O F O O F F F F O F F F F F F F O O F O F F F F F F F F F F F F O F, ×2, 12.13, +22.3
O O O F F F F F F F F O F F F F F O O O F F F F F F F F F F F F O F, ×2, 12.44, +23.4
F F O O F F F F O F F F F F F O F F F O O F F F F O F F F F F F F O, ×2, 12.19, +21.4
O F O O F F F F O F F F F F F F F O F O O F F F F O F F F F F F F F, ×1, 12.32, +17.7
F F O F F F F F O F F F F F F O F O F O F F F F F O F F F F F F O O, ×2, 12.17, +20.8
F F O O F F F F O F F F F F F O O O F O O F F F F F F F F F F F F F, ×2, 12.06, +23.5
O O F O F F F F F F F O F F F O F O F F O F F F F F F F O F F F F F, ×2, 11.72, +17.4
O F O F F F F F O F F F F F F F F O F O O F F F F O F F F F F F O F, ×2, 12.39, +19.0
O F O O F F F F F F F F F F F O O F F F F F F F F O F F F F F F O O, ×2, 12.22, +24.4
F F O O F F F F O F F F F F F O O F F O F F F F F O F F F F F F O F, ×2, 12.21, +21.9
F F O O F F F F O F F F F F F F F F F O O F F F F O F F O F F F F O, ×2, 11.93, +21.6, left the framework
O O O O F F F F F F F O F F F F F O O F F F F F F F F F O F F F F F, ×2, 11.86, +20.2
O O O O F F F F F F F F F F F F F O O F O F F F F F F F O F F F F F, ×2, 11.81, +18.7
F F F O F F F F O F F F F F F O F O F O O F F F F O F F F F F F O F, ×2, 12.31, +17.2
O F O O F F F F O F F F F F F F F O O F O F F F F F F F F F F F O F, ×2, 12.18, +23.7
O F F O F F F F O F F F F F F O F O F O O F F F F O F F F F F F F F, ×2, 12.22, +16.0
O F O O F F F F O F F F F F F O O F F O F F F F F O F F F F F F F F, ×2, 12.13, +26.0
O O F O F F F F F F F O F F F O F F O F O F F F F F F F O F F F F F, ×2, 11.75, +18.7
O F F O F F F F F F F F F F F O O O F O O F F F F F F F F F F F O F, ×2, 12.01, +23.4
O O F O F F F F F F F O F F F F F O O F O F O F F F F F F F F F F F, ×2, 11.73, +22.3
O F O O F F F F O F F F F F F O O F F O F F F F F F F F F F F F O F, ×2, 12.26, +20.8
O O O F F F F F F F F F F F F O F O O O F F F F F F F F F F F F O F, ×1, 12.40, +15.6
O F O F F F F F F F F F F F F O O O F O F F F F F F F F F F F F O O, ×1, 12.37, +25.8
F F O O F F F F O F F F F F F O F O F F O F F F F F F F F F F F O O, ×2, 12.28, +26.0
O F F F F F F F O F F F F F F O F O F O O F F F F O F F F F F F O F, ×2, 12.36, +20.6
O O F O F F F F F F F F F F F O F O O F O F F F F F F F O F F F F F, ×2, 11.74, +17.7
F F O O F F F F O F F F F F F F O F F O O F F F F O F F F F F F F O, ×1, 12.14, +24.1

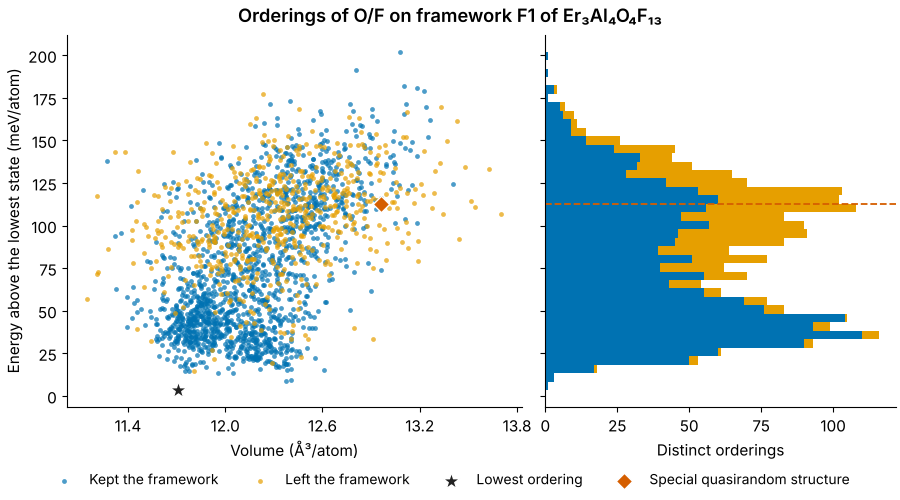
A sample of 2,107 orderings of O/F in the 48-atom cell of framework F1, weighted towards low energies, lies from +3.5 to +202.2 meV/atom once relaxed. The special quasirandom structure lies at +112.4. In 579 the atoms left the framework.
